# Inelastic neutron scattering: LiCrGaCuCl6, polymorph S5

The nominal charges in LiCrGaCuCl6 are Li +1, Cr +3, Ga +1, Cu +1 and Cl -1.

The phonons here are calculated in the learned interatomic potential that was used for the structure search.

A neutron that creates a phonon loses that phonon's energy, so the scattering at each momentum transfer Q maps the spectrum. For one mode of angular frequency ω and eigenvector e, the strength is |Σ b·exp(−Q·U·Q/2)·(Q·e)/√m|²·(n + 1)·ħ/(2ω). Σ runs over the primitive cell's N atoms, b is the natural element's coherent scattering length in pymatgen's table, U the atom's mean square displacement, m its mass and n the mode's occupation. The dynamical matrix is taken at Q with the atoms' positions in its phases, so e already holds the phase factor through which the atoms interfere. S(Q, E) is the sum of the strengths in an energy bin, averaged over the directions of Q, and divided by N and by the bin's width. Modes under 0.1 THz are left out.

## Polymorph S5

The phonons are the learned potential's, from a supercell of 2120 atoms. In each of 40 shells of Q, 0.25 1/Å thick, 100 vectors were drawn at random. The table gives S(Q, E) in thousandths of fm² per meV and atom, averaged over ranges of Q in 1/Å. Empty rows are skipped. Below the optical modes the scattering comes from few of the vectors, and is the least sure. Warming fills the low modes, but its thermal factor also weakens every one-phonon line, so the warm spectrum can lie under the cold one at high energies.

| Energy (meV) | 20 K, Q 0 to 2 | 20 K, Q 2 to 4 | 20 K, Q 4 to 6 | 20 K, Q 6 to 8 | 20 K, Q 8 to 10 | 300 K, Q 2 to 10 |
| --- | --- | --- | --- | --- | --- | --- |
| 0.0 to 1.2 | 0.7 | 12.2 | 23.7 | 52.9 | 72.6 | 162.6 |
| 1.2 to 2.5 | 2.1 | 51.6 | 118.5 | 204.2 | 279.6 | 641.3 |
| 2.5 to 3.7 | 4.5 | 108.6 | 204.7 | 276.5 | 480.5 | 698.6 |
| 3.7 to 4.9 | 17.8 | 165.8 | 342.4 | 679.9 | 997.0 | 912.5 |
| 4.9 to 6.1 | 18.0 | 205.5 | 409.6 | 753.1 | 1210.2 | 1056.2 |
| 6.1 to 7.4 | 17.5 | 194.0 | 414.6 | 741.2 | 1149.2 | 868.6 |
| 7.4 to 8.6 | 15.5 | 156.1 | 336.5 | 622.8 | 906.7 | 662.6 |
| 8.6 to 9.8 | 19.7 | 167.7 | 400.5 | 740.4 | 1003.9 | 675.9 |
| 9.8 to 11.1 | 14.1 | 121.4 | 283.7 | 512.5 | 713.5 | 432.3 |
| 11.1 to 12.3 | 12.0 | 92.0 | 240.3 | 378.8 | 574.0 | 315.7 |
| 12.3 to 13.5 | 7.9 | 68.2 | 159.3 | 287.6 | 431.8 | 223.9 |
| 13.5 to 14.7 | 12.0 | 98.7 | 240.4 | 421.0 | 599.0 | 298.2 |
| 14.7 to 16.0 | 9.1 | 69.4 | 180.7 | 317.6 | 451.1 | 228.1 |
| 16.0 to 17.2 | 7.1 | 53.4 | 128.3 | 220.6 | 337.1 | 155.1 |
| 17.2 to 18.4 | 5.6 | 38.3 | 93.8 | 170.9 | 240.2 | 116.5 |
| 18.4 to 19.7 | 7.3 | 54.9 | 138.3 | 232.0 | 343.7 | 168.1 |
| 19.7 to 20.9 | 6.8 | 41.7 | 111.2 | 200.8 | 296.3 | 135.5 |
| 20.9 to 22.1 | 3.8 | 23.9 | 64.2 | 112.3 | 174.5 | 76.5 |
| 22.1 to 23.3 | 2.6 | 11.6 | 33.7 | 65.1 | 90.5 | 39.5 |
| 23.3 to 24.6 | 2.5 | 25.9 | 63.6 | 105.7 | 156.9 | 64.8 |
| 24.6 to 25.8 | 6.3 | 45.5 | 123.0 | 211.7 | 287.0 | 110.1 |
| 25.8 to 27.0 | 5.4 | 38.1 | 96.4 | 168.8 | 249.1 | 93.3 |
| 27.0 to 28.3 | 1.7 | 10.6 | 27.8 | 49.4 | 70.8 | 21.8 |
| 28.3 to 29.5 | 4.4 | 29.1 | 76.3 | 136.2 | 188.5 | 62.6 |
| 29.5 to 30.7 | 7.2 | 36.1 | 99.1 | 167.6 | 227.3 | 71.5 |
| 30.7 to 31.9 | 2.3 | 15.2 | 35.1 | 69.2 | 89.5 | 31.1 |
| 31.9 to 33.2 | 4.7 | 24.7 | 70.6 | 123.6 | 173.3 | 64.3 |
| 33.2 to 34.4 | 2.3 | 15.8 | 40.7 | 69.5 | 90.6 | 34.0 |
| 34.4 to 35.6 | 2.9 | 13.2 | 39.8 | 64.5 | 88.1 | 32.0 |
| 35.6 to 36.8 | 1.6 | 9.5 | 25.5 | 42.5 | 61.1 | 19.7 |
| 36.8 to 38.1 | 4.1 | 17.5 | 50.1 | 86.8 | 120.1 | 39.2 |
| 38.1 to 39.3 | 2.8 | 11.8 | 35.6 | 56.1 | 89.6 | 26.9 |
| 39.3 to 40.5 | 3.6 | 12.0 | 37.4 | 66.2 | 101.0 | 30.3 |
| 40.5 to 41.8 | 4.6 | 18.9 | 59.8 | 100.1 | 149.7 | 42.0 |
| 41.8 to 43.0 | 2.6 | 10.6 | 30.8 | 56.1 | 72.0 | 22.1 |
| 43.0 to 44.2 | 2.4 | 9.8 | 28.0 | 48.9 | 65.5 | 18.3 |
| 44.2 to 45.4 | 0.1 | 0.2 | 0.7 | 1.1 | 1.8 | 0.4 |
| 46.7 to 47.9 | 1.9 | 8.6 | 24.5 | 44.6 | 59.5 | 16.1 |

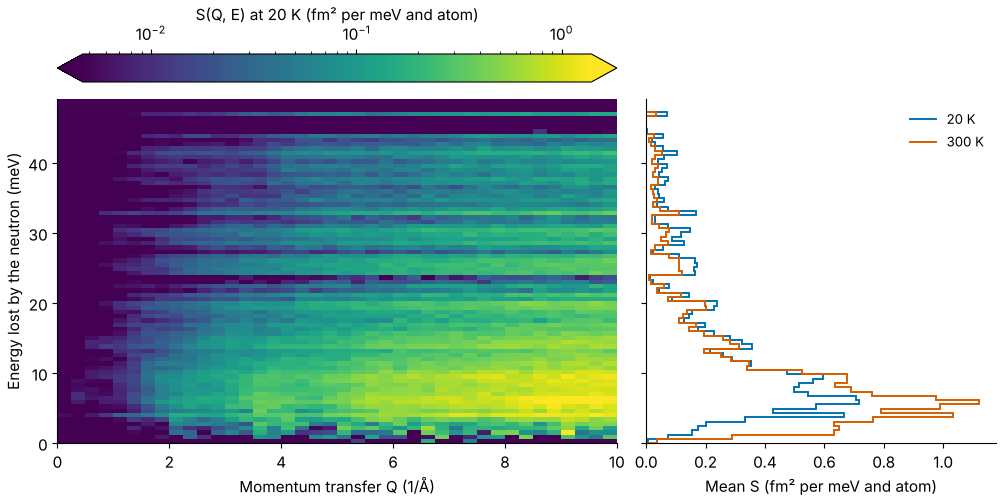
The coherent one-phonon scattering by a powder of S5 at 20 K (left, on a logarithmic scale), and its mean over Q from 2 to 10 1/Å at two temperatures (right). The speckle comes from sampling 100 vectors in each shell of Q.

These are the peaks of the mean spectrum at 20 K. A peak is a bin, 0.61 meV wide, that stands over three combined standard errors above the dip between it and any higher one. The search starts after the first bin that lies wholly above 0.1 THz, and at most the ten highest are listed.

| Energy (meV) | THz | S (fm² per meV and atom) | Standard error of S over ten batches of directions |
| --- | --- | --- | --- |
| 4.0 | 0.97 | 0.6655 | ±0.0167 |
| 5.8 | 1.41 | 0.7175 | ±0.0173 |
| 9.5 | 2.30 | 0.5939 | ±0.0108 |
| 13.8 | 3.34 | 0.3565 | ±0.0099 |
| 16.9 | 4.08 | 0.1965 | ±0.0052 |
| 20.0 | 4.83 | 0.2383 | ±0.0058 |
| 21.2 | 5.12 | 0.1433 | ±0.0036 |
| 25.5 | 6.16 | 0.1714 | ±0.0053 |
| 30.4 | 7.35 | 0.1472 | ±0.0033 |
| 32.9 | 7.94 | 0.1674 | ±0.0032 |

## Limits

As a test, six supercells were drawn from the harmonic phonons' own distribution of displacements, with zero-point motion. This is the rms force that the harmonic constants miss in them, as a share of the whole, at the first of 100, 300 and 600 K where it passes 40%. The test's supercell is smaller than the phonons', and has harmonic constants of its own. A large share need not shift an element's mean frequency much.

| T (K) | All atoms of S5 | Li | Cl | Cr | Cu | Ga |
| --- | --- | --- | --- | --- | --- | --- |
| 300 | 41% | 50% | 42% | 30% | 65% | 27% |

The bars cover the sampling alone. Incoherent scattering, absorption, scattering by several phonons and the modes' widths are left out, as is which Q and E an instrument can reach. In S5 41% of the rms force at 300 K isn't harmonic, so its values at that temperature and above are rough. No separate long-range electric term is added to the phonons, so the splitting of longitudinal from transverse optical modes is missing at Γ and rough near it. The potential has no spins, and magnetic scattering is left out.
